# Permittivity and Born charges: MgCu2Se3O8, polymorph S2

The nominal charges in MgCu2Se3O8 are Mg +2, Cu +1, Se +4 and O -2.

## The electrons' response

A steady field polarises the electrons while the nuclei stay where they are. Density-functional perturbation theory gives that response, local fields included, here in r²SCAN in our DFT code, starting from a mesh of 3×2×2 k-points. The cell is the one that was relaxed for the vibrations, in r²SCAN+rVV10, and the axes are its Cartesian ones. The gap in this run is 2.02 eV.

It returned the following, as our script lays it out, with the sites numbered from 0 in the order O1, O2, O3, O4, O5, O6, O7, O8, O9, O10, O11, O12, O13, O14, O15, O16, O17, O18, O19, O20, O21, O22, O23, O24, O25, O26, O27, O28, O29, O30, O31, O32, Mg1, Mg2, Mg3, Mg4, Cu1, Cu2, Cu3, Cu4, Cu5, Cu6, Cu7, Cu8, Se1, Se2, Se3, Se4, Se5, Se6, Se7, Se8, Se9, Se10, Se11, Se12.

```
  ε∞ (high-frequency dielectric tensor):
        3.704196    -0.033619    -0.072659
       -0.033619     4.016028     0.021386
       -0.072659     0.021386     4.167566
  Born effective charges Z* (e; rows j = field, columns β = displacement):
    site 0:
         -1.798820     0.441577     0.204655
          0.132082    -1.224664    -0.086887
          0.172688    -0.135127    -0.806262
    site 1:
         -2.222571     0.188262    -0.191233
          0.752619    -1.241989     0.049065
         -0.039926     0.071556    -0.918284
    site 2:
         -2.222571     0.188262    -0.191233
          0.752619    -1.241989     0.049065
         -0.039926     0.071556    -0.918284
    site 3:
         -1.798820     0.441577     0.204655
          0.132082    -1.224664    -0.086887
          0.172688    -0.135127    -0.806262
    site 4:
         -1.729047     0.255164     0.260138
          0.868698    -1.644784    -0.521765
          0.633429    -0.589234    -1.526582
    site 5:
         -1.499847     0.235063    -0.526799
          0.033393    -1.206344     0.151338
         -0.235100     0.355606    -1.734715
    site 6:
         -1.463330    -0.141769    -0.214834
         -0.872331    -1.757060    -0.335418
         -0.561527    -0.433724    -1.447951
    site 7:
         -1.665824     0.600366    -0.362173
          0.962634    -1.958668     0.338963
         -0.630741     0.343986    -1.233032
    site 8:
         -1.665824     0.600366    -0.362173
          0.962634    -1.958668     0.338963
         -0.630741     0.343986    -1.233032
    site 9:
         -1.463330    -0.141769    -0.214834
         -0.872331    -1.757060    -0.335418
         -0.561527    -0.433724    -1.447951
    site 10:
         -1.499847     0.235063    -0.526799
          0.033393    -1.206344     0.151338
         -0.235100     0.355606    -1.734715
    site 11:
         -1.729047     0.255164     0.260138
          0.868698    -1.644784    -0.521765
          0.633429    -0.589234    -1.526582
    site 12:
         -1.086225     0.106418     0.032226
         -0.219839    -2.759988     0.517472
          0.120253     0.677666    -1.532677
    site 13:
         -1.090769     0.078396    -0.012535
          0.445425    -2.107954    -0.675801
          0.449837    -1.084490    -2.136992
    site 14:
         -1.186777     0.233839    -0.060886
          0.661066    -2.492639     0.527652
         -0.353792     0.862465    -1.931568
    site 15:
         -1.127990     0.175913     0.293222
         -0.185707    -2.667685    -0.636586
          0.066999    -0.759245    -1.589853
    site 16:
         -1.184739    -0.335135     0.434755
         -0.053305    -1.114290    -0.121019
          0.410797     0.246416    -1.760300
    site 17:
         -1.558539    -0.245531    -0.611137
          0.005896    -1.118228     0.278857
         -0.362754     0.108431    -1.519387
    site 18:
         -1.412531    -0.111601     0.314251
         -1.063852    -1.966789     0.238593
          0.320273     0.131192    -1.150439
    site 19:
         -1.259856     0.084883     0.463263
          0.054714    -1.221830    -0.186919
          0.237043    -0.324509    -1.718732
    site 20:
         -1.186777     0.233839    -0.060886
          0.661066    -2.492639     0.527652
         -0.353792     0.862465    -1.931568
    site 21:
         -1.127990     0.175913     0.293222
         -0.185707    -2.667685    -0.636586
          0.066999    -0.759245    -1.589853
    site 22:
         -1.086225     0.106418     0.032226
         -0.219839    -2.759988     0.517472
          0.120253     0.677666    -1.532677
    site 23:
         -1.090769     0.078396    -0.012535
          0.445425    -2.107954    -0.675801
          0.449837    -1.084490    -2.136992
    site 24:
         -0.917065     0.141097    -0.066632
          0.251892    -1.092814     0.538124
         -0.106292     0.338693    -3.896992
    site 25:
         -0.999835    -0.186777    -0.030310
         -0.179498    -1.044723     0.391955
         -0.055808     0.258263    -3.609986
    site 26:
         -0.999835    -0.186777    -0.030310
         -0.179498    -1.044723     0.391955
         -0.055808     0.258263    -3.609986
    site 27:
         -0.917065     0.141097    -0.066632
          0.251892    -1.092814     0.538124
         -0.106292     0.338693    -3.896992
    site 28:
         -1.558539    -0.245531    -0.611137
          0.005896    -1.118228     0.278857
         -0.362754     0.108431    -1.519387
    site 29:
         -1.184739    -0.335135     0.434755
         -0.053305    -1.114290    -0.121019
          0.410797     0.246416    -1.760300
    site 30:
         -1.259856     0.084883     0.463263
          0.054714    -1.221830    -0.186919
          0.237043    -0.324509    -1.718732
    site 31:
         -1.412531    -0.111601     0.314251
         -1.063852    -1.966789     0.238593
          0.320273     0.131192    -1.150439
    site 32:
          2.567004    -0.113894    -0.008661
         -0.136594     2.441028    -0.251226
         -0.034273    -0.094061     2.851526
    site 33:
          2.477363     0.240484    -0.342809
          0.193834     2.577180     0.292600
          0.017805     0.270217     2.961553
    site 34:
          2.282669    -0.205527     0.179132
         -0.116644     2.748452    -0.301089
         -0.287347     0.285434     2.673201
    site 35:
          2.188893    -0.015915     0.226620
          0.068695     2.469179    -0.074341
          0.068407    -0.037847     2.966453
    site 36:
          0.802090     0.127187     0.008883
          0.093840     1.007249     0.024117
         -0.037984    -0.038513     0.653060
    site 37:
          0.802090     0.127187     0.008883
          0.093840     1.007249     0.024117
         -0.037984    -0.038513     0.653060
    site 38:
          0.775457     0.184474     0.082338
          0.158683     0.891526    -0.047141
         -0.024653    -0.089278     1.288122
    site 39:
          1.142174     0.081439    -0.206738
          0.029758     0.889225     0.097511
         -0.146579     0.000965     0.828700
    site 40:
          0.775457     0.184474     0.082338
          0.158683     0.891526    -0.047141
         -0.024653    -0.089278     1.288122
    site 41:
          1.142174     0.081439    -0.206738
          0.029758     0.889225     0.097511
         -0.146579     0.000965     0.828700
    site 42:
          0.989066     0.144236     0.148205
          0.036999     0.950182     0.061079
          0.108541    -0.078204     1.029087
    site 43:
          0.989066     0.144236     0.148205
          0.036999     0.950182     0.061079
          0.108541    -0.078204     1.029087
    site 44:
          2.274268    -0.719374    -0.212814
         -0.589469     3.469746    -0.147430
         -0.489014    -0.235460     3.361045
    site 45:
          2.221089    -0.117256     0.106485
         -0.443616     3.412205     0.088616
          0.454084     0.258930     3.501575
    site 46:
          2.015490    -0.039404    -0.235969
          0.091943     3.351153     0.021630
          0.260027     0.341295     3.731769
    site 47:
          1.982402    -0.341058     0.291847
         -0.113835     3.522642    -0.530337
          0.007121    -0.404836     3.934088
    site 48:
          2.015490    -0.039404    -0.235969
          0.091943     3.351153     0.021630
          0.260027     0.341295     3.731769
    site 49:
          2.221089    -0.117256     0.106485
         -0.443616     3.412205     0.088616
          0.454084     0.258930     3.501575
    site 50:
          2.274268    -0.719374    -0.212814
         -0.589469     3.469746    -0.147430
         -0.489014    -0.235460     3.361045
    site 51:
          1.982402    -0.341058     0.291847
         -0.113835     3.522642    -0.530337
          0.007121    -0.404836     3.934088
    site 52:
          2.582447    -0.192152    -0.209885
         -0.218436     1.926054     0.148545
         -0.110532    -0.086309     2.174486
    site 53:
          2.661319    -0.600833     0.274537
         -0.644399     2.082544    -0.017185
          0.031314     0.051595     2.285454
    site 54:
          2.661319    -0.600833     0.274537
         -0.644399     2.082544    -0.017185
          0.031314     0.051595     2.285454
    site 55:
          2.582447    -0.192152    -0.209885
         -0.218436     1.926054     0.148545
         -0.110532    -0.086309     2.174486
  Z* charge neutrality: 0.02280505 e pre-enforcement
  ε∞ is read to err by 0.001911, Z* by 0.003355 e
```

This build chooses its own k-points for the field. Its relative estimates, times the values, put the error of ε∞ at 0.00191 and that of the charges at 0.00335 e.

The principal values of the electronic permittivity ε∞ are 3.690, 4.015 and 4.183, with a mean of 3.963. Their square roots, 1.921, 2.004 and 2.045, are the refractive indices well below the gap and above the vibrations.

## Born charges

A Born charge Z*(αβ) is the dipole along α that appears for each Å that the atom moves along β, which is also the force along β in a field along α. The charges have to sum to zero over the cell. Our DFT code's raw ones missed that by 0.023 e, which it took off itself. The printed tensors come to the following in e, for one atom of each site:

| Site | Atoms | Mean | Principal values of the symmetric part |
| --- | --- | --- | --- |
| O1 | 2 | -1.277 | -1.96 -1.11 -0.76 |
| O2 | 2 | -1.461 | -2.42 -1.05 -0.91 |
| O5 | 2 | -1.633 | -2.68 -1.20 -1.02 |
| O6 | 2 | -1.480 | -2.11 -1.23 -1.10 |
| O7 | 2 | -1.556 | -2.44 -1.19 -1.04 |
| O8 | 2 | -1.619 | -2.82 -1.17 -0.86 |
| O13 | 2 | -1.793 | -3.01 -1.30 -1.07 |
| O14 | 2 | -1.779 | -3.06 -1.25 -1.03 |
| O15 | 2 | -1.870 | -3.09 -1.48 -1.05 |
| O16 | 2 | -1.795 | -3.01 -1.36 -1.01 |
| O17 | 2 | -1.353 | -2.01 -1.18 -0.87 |
| O18 | 2 | -1.399 | -2.03 -1.31 -0.86 |
| O19 | 2 | -1.510 | -2.42 -1.22 -0.89 |
| O20 | 2 | -1.400 | -1.99 -1.17 -1.04 |
| O25 | 2 | -1.969 | -3.97 -1.16 -0.78 |
| O26 | 2 | -1.885 | -3.65 -1.19 -0.81 |
| Mg1 | 1 | 2.620 | 2.32 2.63 2.92 |
| Mg2 | 1 | 2.672 | 2.18 2.72 3.11 |
| Mg3 | 1 | 2.568 | 2.23 2.68 2.80 |
| Mg4 | 1 | 2.542 | 2.16 2.47 3.00 |
| Cu1 | 2 | 0.821 | 0.65 0.75 1.06 |
| Cu3 | 2 | 0.985 | 0.65 1.01 1.30 |
| Cu4 | 2 | 0.953 | 0.72 0.91 1.22 |
| Cu7 | 2 | 0.989 | 0.83 0.98 1.15 |
| Se1 | 2 | 3.035 | 1.88 3.46 3.76 |
| Se2 | 2 | 3.045 | 2.09 3.41 3.64 |
| Se3 | 2 | 3.033 | 2.01 3.28 3.80 |
| Se4 | 2 | 3.146 | 1.95 3.23 4.27 |
| Se9 | 2 | 2.228 | 1.87 2.12 2.69 |
| Se10 | 2 | 2.343 | 1.67 2.28 3.08 |

The mean Born charges are -1.61 on O (nominally -2), +2.60 on Mg (nominally +2), +0.94 on Cu (nominally +1) and +2.80 on Se (nominally +4). A Born charge differs from the ion's own charge because electrons shift along the bonds as their lengths change. The nominal charges are only those assumed for the formula, and needn't be the ions' own.

## The lattice's part

In a slow field the ions move too, along the modes that were calculated for the vibrations at Γ. A mode with the mass-weighted eigenvector e has the dipole p(α) = Σ Z*(αβ) e(β)/√m, summed over the atoms, and adds 4π(e²/4πε₀) p(α) p(β)/(V ω²) to the permittivity, where e²/4πε₀ = 14.400 eV Å.

For the mode that adds most, at 43 cm⁻¹ (Au), |p|² is 0.03957 e²/amu, ω² is 0.00678 eV/Å²/amu and V is 755.07 Å³. So it adds 4π × 14.400 × 0.03957/(755.07 × 0.00678) = 1.398 to the trace, or 0.466 to the mean. All the real modes that carry a dipole follow.

| cm⁻¹ | Symmetry | Dipole p (e/√amu) | Δε xx | yy | zz | yz | xz | xy | Mean |
| --- | --- | --- | --- | --- | --- | --- | --- | --- | --- |
| 42.9 | Au | -0.1087 0.0376 -0.1623 | 0.417 | 0.050 | 0.931 | -0.215 | 0.623 | -0.144 | 0.466 |
| 56.5 | Au | -0.0791 0.0236 0.0358 | 0.128 | 0.011 | 0.026 | 0.017 | -0.058 | -0.038 | 0.055 |
| 63.4 | Au | 0.0158 -0.0313 -0.0683 | 0.004 | 0.016 | 0.076 | 0.035 | -0.017 | -0.008 | 0.032 |
| 66.6 | Au | 0.0743 0.0362 0.0824 | 0.081 | 0.019 | 0.100 | 0.044 | 0.090 | 0.039 | 0.067 |
| 73.3 | Au | -0.0719 0.1060 -0.0875 | 0.063 | 0.137 | 0.093 | -0.113 | 0.076 | -0.093 | 0.097 |
| 75.0 | Au | 0.0098 -0.0241 0.1616 | 0.001 | 0.007 | 0.303 | -0.045 | 0.018 | -0.003 | 0.103 |
| 78.8 | Au | -0.0139 0.0256 0.0410 | 0.002 | 0.007 | 0.018 | 0.011 | -0.006 | -0.004 | 0.009 |
| 80.3 | Au | 0.0075 -0.1513 0.0887 | 0.001 | 0.231 | 0.079 | -0.136 | 0.007 | -0.011 | 0.104 |
| 84.4 | Au | 0.0755 -0.0116 -0.1300 | 0.052 | 0.001 | 0.155 | 0.014 | -0.090 | -0.008 | 0.069 |
| 89.6 | Au | 0.1232 -0.0834 -0.1820 | 0.123 | 0.056 | 0.269 | 0.123 | -0.182 | -0.083 | 0.149 |
| 93.7 | Au | -0.0778 -0.0650 -0.1615 | 0.045 | 0.031 | 0.194 | 0.078 | 0.093 | 0.038 | 0.090 |
| 99.0 | Au | -0.0870 0.0448 0.0057 | 0.050 | 0.013 | 0.000 | 0.002 | -0.003 | -0.026 | 0.021 |
| 99.8 | Au | -0.0156 -0.0762 -0.0114 | 0.002 | 0.038 | 0.001 | 0.006 | 0.001 | 0.008 | 0.014 |
| 107.2 | Au | 0.0365 0.0054 0.0618 | 0.008 | 0.000 | 0.022 | 0.002 | 0.013 | 0.001 | 0.010 |
| 111.3 | Au | -0.0105 -0.0605 -0.0138 | 0.001 | 0.019 | 0.001 | 0.004 | 0.001 | 0.003 | 0.007 |
| 112.1 | Au | -0.0230 0.1629 0.1073 | 0.003 | 0.137 | 0.060 | 0.091 | -0.013 | -0.019 | 0.067 |
| 118.5 | Au | 0.0667 -0.0204 0.0566 | 0.021 | 0.002 | 0.015 | -0.005 | 0.018 | -0.006 | 0.012 |
| 124.4 | Au | -0.0390 0.1555 -0.0375 | 0.006 | 0.102 | 0.006 | -0.025 | 0.006 | -0.026 | 0.038 |
| 131.3 | Au | -0.0792 0.0801 0.0049 | 0.024 | 0.024 | 0.000 | 0.001 | -0.001 | -0.024 | 0.016 |
| 135.7 | Au | -0.0094 0.0221 0.2141 | 0.000 | 0.002 | 0.162 | 0.017 | -0.007 | -0.001 | 0.055 |
| 141.3 | Au | 0.0362 -0.0187 -0.0401 | 0.004 | 0.001 | 0.005 | 0.002 | -0.005 | -0.002 | 0.004 |
| 146.9 | Au | -0.0033 0.0583 0.0570 | 0.000 | 0.010 | 0.010 | 0.010 | -0.001 | -0.001 | 0.007 |
| 148.6 | Au | 0.2543 0.0414 -0.0873 | 0.191 | 0.005 | 0.022 | -0.011 | -0.066 | 0.031 | 0.073 |
| 156.0 | Au | 0.1546 -0.0686 -0.0597 | 0.064 | 0.013 | 0.010 | 0.011 | -0.025 | -0.028 | 0.029 |
| 156.8 | Au | -0.1055 0.0852 -0.1148 | 0.029 | 0.019 | 0.035 | -0.026 | 0.032 | -0.024 | 0.028 |
| 162.3 | Au | -0.0147 0.1068 -0.0613 | 0.001 | 0.028 | 0.009 | -0.016 | 0.002 | -0.004 | 0.013 |
| 165.3 | Au | 0.0978 -0.0338 -0.0544 | 0.023 | 0.003 | 0.007 | 0.004 | -0.013 | -0.008 | 0.011 |
| 169.1 | Au | 0.0045 0.0182 -0.0054 | 0.000 | 0.001 | 0.000 | 0.000 | 0.000 | 0.000 | 0.000 |
| 176.4 | Au | 0.1639 0.0077 -0.2066 | 0.056 | 0.000 | 0.089 | -0.003 | -0.071 | 0.003 | 0.049 |
| 186.4 | Au | -0.0602 -0.0910 -0.2012 | 0.007 | 0.016 | 0.076 | 0.034 | 0.023 | 0.010 | 0.033 |
| 197.1 | Au | -0.1319 0.3502 0.6144 | 0.029 | 0.206 | 0.633 | 0.361 | -0.136 | -0.077 | 0.289 |
| 200.7 | Au | 0.0050 -0.2677 -0.1685 | 0.000 | 0.116 | 0.046 | 0.073 | -0.001 | -0.002 | 0.054 |
| 222.1 | Au | 0.1353 0.0595 -0.0398 | 0.024 | 0.005 | 0.002 | -0.003 | -0.007 | 0.011 | 0.010 |
| 224.1 | Au | 0.0402 -0.4022 0.5878 | 0.002 | 0.210 | 0.448 | -0.307 | 0.031 | -0.021 | 0.220 |
| 229.5 | Au | -0.0282 0.3438 0.2470 | 0.001 | 0.146 | 0.075 | 0.105 | -0.009 | -0.012 | 0.074 |
| 236.9 | Au | -0.4039 0.1396 -0.3870 | 0.189 | 0.023 | 0.174 | -0.063 | 0.182 | -0.065 | 0.129 |
| 251.0 | Au | -0.2337 0.1590 0.3646 | 0.056 | 0.026 | 0.138 | 0.060 | -0.088 | -0.038 | 0.073 |
| 256.6 | Au | -0.0276 0.0135 0.2450 | 0.001 | 0.000 | 0.059 | 0.003 | -0.007 | 0.000 | 0.020 |
| 263.8 | Au | 0.1010 -0.2029 0.9282 | 0.010 | 0.039 | 0.807 | -0.176 | 0.088 | -0.019 | 0.285 |
| 270.8 | Au | -0.3880 -0.0625 0.1845 | 0.134 | 0.003 | 0.030 | -0.010 | -0.064 | 0.022 | 0.056 |
| 276.1 | Au | -0.0857 0.0042 -0.2252 | 0.006 | 0.000 | 0.043 | -0.001 | 0.016 | 0.000 | 0.017 |
| 279.2 | Au | -0.1204 -0.3821 -0.7823 | 0.012 | 0.122 | 0.512 | 0.250 | 0.079 | 0.038 | 0.215 |
| 283.9 | Au | -0.0256 0.4123 -0.2055 | 0.001 | 0.137 | 0.034 | -0.068 | 0.004 | -0.009 | 0.057 |
| 290.5 | Au | -0.1123 -0.2175 0.0333 | 0.010 | 0.037 | 0.001 | -0.006 | -0.003 | 0.019 | 0.016 |
| 300.2 | Au | -0.2480 0.0526 0.4161 | 0.044 | 0.002 | 0.125 | 0.016 | -0.075 | -0.009 | 0.057 |
| 306.7 | Au | 0.4204 -0.3373 0.4772 | 0.122 | 0.079 | 0.158 | -0.111 | 0.139 | -0.098 | 0.120 |
| 309.7 | Au | 0.1393 0.0703 -0.3385 | 0.013 | 0.003 | 0.078 | -0.016 | -0.032 | 0.007 | 0.031 |
| 316.0 | Au | 0.5260 0.2872 -0.1604 | 0.181 | 0.054 | 0.017 | -0.030 | -0.055 | 0.099 | 0.084 |
| 318.6 | Au | 0.0423 0.1946 -0.9156 | 0.001 | 0.024 | 0.538 | -0.114 | -0.025 | 0.005 | 0.188 |
| 327.4 | Au | 0.3309 -0.2350 0.1548 | 0.067 | 0.034 | 0.015 | -0.022 | 0.031 | -0.047 | 0.038 |
| 330.9 | Au | 0.1980 -0.2507 -0.4641 | 0.023 | 0.037 | 0.128 | 0.069 | -0.055 | -0.030 | 0.063 |
| 335.6 | Au | -0.3352 0.2253 0.3701 | 0.065 | 0.029 | 0.079 | 0.048 | -0.072 | -0.044 | 0.058 |
| 342.8 | Au | 0.1693 0.1299 -0.2822 | 0.016 | 0.009 | 0.044 | -0.020 | -0.027 | 0.012 | 0.023 |
| 344.9 | Au | 0.0370 0.0587 -0.0364 | 0.001 | 0.002 | 0.001 | -0.001 | -0.001 | 0.001 | 0.001 |
| 353.8 | Au | 0.0088 0.2637 0.0623 | 0.000 | 0.036 | 0.002 | 0.009 | 0.000 | 0.001 | 0.013 |
| 359.6 | Au | -0.5000 0.1141 -0.4767 | 0.126 | 0.007 | 0.115 | -0.027 | 0.120 | -0.029 | 0.082 |
| 377.7 | Au | 0.1967 -0.3127 0.0859 | 0.018 | 0.045 | 0.003 | -0.012 | 0.008 | -0.028 | 0.022 |
| 383.0 | Au | -0.2020 -0.0719 -0.1443 | 0.018 | 0.002 | 0.009 | 0.005 | 0.013 | 0.006 | 0.010 |
| 391.2 | Au | 0.0066 -0.0940 0.2825 | 0.000 | 0.004 | 0.034 | -0.011 | 0.001 | 0.000 | 0.013 |
| 425.1 | Au | -0.4099 0.1369 -0.1039 | 0.061 | 0.007 | 0.004 | -0.005 | 0.015 | -0.020 | 0.024 |
| 452.5 | Au | 0.3855 0.1344 0.0749 | 0.047 | 0.006 | 0.002 | 0.003 | 0.009 | 0.016 | 0.018 |
| 456.0 | Au | 0.3902 0.2206 -0.0354 | 0.048 | 0.015 | 0.000 | -0.002 | -0.004 | 0.027 | 0.021 |
| 463.5 | Au | -0.2110 -0.0922 -0.1378 | 0.013 | 0.003 | 0.006 | 0.004 | 0.009 | 0.006 | 0.007 |
| 475.4 | Au | -0.2970 0.1121 -0.1020 | 0.025 | 0.004 | 0.003 | -0.003 | 0.009 | -0.010 | 0.011 |
| 485.5 | Au | -0.0090 0.0724 -0.3044 | 0.000 | 0.001 | 0.026 | -0.006 | 0.001 | 0.000 | 0.009 |
| 487.3 | Au | -0.4173 -0.2203 0.7768 | 0.048 | 0.013 | 0.166 | -0.047 | -0.089 | 0.025 | 0.076 |
| 510.1 | Au | -0.1003 -0.0502 -1.1114 | 0.003 | 0.001 | 0.309 | 0.014 | 0.028 | 0.001 | 0.104 |
| 521.9 | Au | -0.5430 -0.2067 0.0597 | 0.071 | 0.010 | 0.001 | -0.003 | -0.008 | 0.027 | 0.027 |
| 533.7 | Au | 0.1879 0.3285 -0.9023 | 0.008 | 0.025 | 0.186 | -0.068 | -0.039 | 0.014 | 0.073 |
| 552.4 | Au | 0.7272 0.0809 0.0832 | 0.113 | 0.001 | 0.001 | 0.001 | 0.013 | 0.013 | 0.039 |
| 565.6 | Au | -0.1539 0.8620 -1.0076 | 0.005 | 0.151 | 0.207 | -0.177 | 0.032 | -0.027 | 0.121 |
| 573.7 | Au | -0.0672 -0.4307 -0.2423 | 0.001 | 0.037 | 0.012 | 0.021 | 0.003 | 0.006 | 0.016 |
| 593.6 | Au | 0.2032 0.7076 0.3033 | 0.008 | 0.093 | 0.017 | 0.040 | 0.011 | 0.027 | 0.039 |
| 682.1 | Au | 0.7980 -0.6132 0.5675 | 0.089 | 0.053 | 0.045 | -0.049 | 0.063 | -0.069 | 0.062 |
| 693.4 | Au | -0.3416 0.0982 0.5757 | 0.016 | 0.001 | 0.045 | 0.008 | -0.027 | -0.005 | 0.021 |
| 708.4 | Au | 0.6304 -0.4146 -0.6965 | 0.052 | 0.022 | 0.063 | 0.037 | -0.057 | -0.034 | 0.046 |
| 735.6 | Au | -0.7528 0.8025 -0.2827 | 0.068 | 0.078 | 0.010 | -0.027 | 0.026 | -0.073 | 0.052 |
| 742.9 | Au | -0.4606 -1.3016 -0.2731 | 0.025 | 0.200 | 0.009 | 0.042 | 0.015 | 0.071 | 0.078 |
| 746.4 | Au | -0.3248 0.5903 0.1420 | 0.012 | 0.041 | 0.002 | 0.010 | -0.005 | -0.022 | 0.018 |
| 768.4 | Au | 0.2315 0.2314 0.3157 | 0.006 | 0.006 | 0.011 | 0.008 | 0.008 | 0.006 | 0.008 |
| 797.3 | Au | 0.0014 0.7413 0.0414 | 0.000 | 0.056 | 0.000 | 0.003 | 0.000 | 0.000 | 0.019 |
| 811.3 | Au | 0.1367 0.4781 -0.4082 | 0.002 | 0.023 | 0.016 | -0.019 | -0.006 | 0.006 | 0.014 |
| 829.1 | Au | -0.3693 0.8005 0.4934 | 0.013 | 0.061 | 0.023 | 0.037 | -0.017 | -0.028 | 0.032 |
| 841.5 | Au | -0.2369 0.7799 -0.2293 | 0.005 | 0.056 | 0.005 | -0.016 | 0.005 | -0.017 | 0.022 |
| 863.1 | Au | -0.0986 -0.9621 -0.4349 | 0.001 | 0.081 | 0.017 | 0.037 | 0.004 | 0.008 | 0.033 |
| 901.8 | Au | 0.4067 0.2698 0.3165 | 0.013 | 0.006 | 0.008 | 0.007 | 0.010 | 0.009 | 0.009 |
| 927.0 | Au | -0.5460 0.0664 0.3861 | 0.023 | 0.000 | 0.011 | 0.002 | -0.016 | -0.003 | 0.011 |

With ε∞, the static permittivity is:

```
 7.055  -0.815   0.424
-0.815   7.503  -0.219
 0.424  -0.219  12.494
```

Its principal values are 6.43, 8.08 and 12.54, with a mean of 9.02, of which the lattice gives 56%. It is the value at fixed cell shape, harmonic and at 0 K.

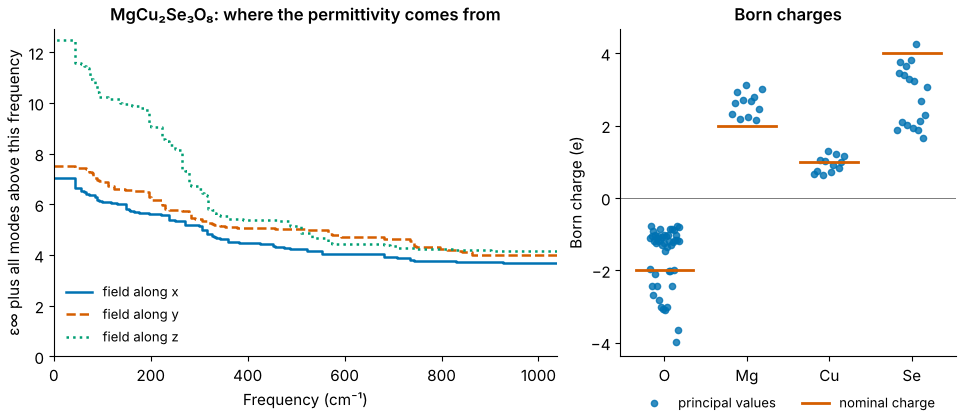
Left: the diagonal entries of the permittivity of polymorph S2 of MgCu2Se3O8, as ε∞ plus what each real polar mode adds, summed from the highest mode down, so that they reach the static values at zero frequency. Right: the three principal values of the Born charge of each site, by element.

## Longitudinal modes

A long longitudinal wave of polarisation carries its own field, which stiffens it. For a wave along the unit vector q, the dynamical matrix gains 4π(e²/4πε₀) (q·p)(q·p)′/(V q·ε∞·q) between any two polar modes. The table has the polar modes' frequencies in cm⁻¹, in order, without that field and for waves along each axis. A row needn't be one mode throughout, since the field mixes them.

| No field | q along x | q along y | q along z |
| --- | --- | --- | --- |
| 42.9 | 44.2 | 43.1 | 44.5 |
| 56.5 | 57.1 | 56.6 | 56.6 |
| 63.4 | 63.4 | 63.4 | 63.5 |
| 66.6 | 67.0 | 66.7 | 66.9 |
| 73.3 | 73.6 | 73.8 | 73.4 |
| 75.0 | 75.0 | 75.0 | 75.9 |
| 78.8 | 78.8 | 78.9 | 78.9 |
| 80.3 | 80.3 | 81.6 | 80.6 |
| 84.4 | 84.6 | 84.4 | 84.9 |
| 89.6 | 90.4 | 90.0 | 90.6 |
| 93.7 | 94.1 | 93.9 | 94.9 |
| 99.0 | 99.4 | 99.0 | 99.0 |
| 99.8 | 99.8 | 100.1 | 99.8 |
| 107.2 | 107.3 | 107.2 | 107.3 |
| 111.3 | 111.3 | 111.4 | 111.3 |
| 112.1 | 112.1 | 113.3 | 112.4 |
| 118.5 | 118.7 | 118.6 | 118.6 |
| 124.4 | 124.5 | 125.4 | 124.5 |
| 131.3 | 131.6 | 131.6 | 131.3 |
| 135.7 | 135.7 | 135.7 | 136.6 |
| 141.3 | 141.3 | 141.3 | 141.3 |
| 146.9 | 146.9 | 147.0 | 147.0 |
| 148.6 | 150.5 | 148.7 | 148.7 |
| 156.0 | 156.5 | 156.1 | 156.1 |
| 156.8 | 157.8 | 157.1 | 157.1 |
| 162.3 | 162.3 | 162.6 | 162.3 |
| 165.3 | 165.6 | 165.3 | 165.3 |
| 169.1 | 169.1 | 169.1 | 169.1 |
| 176.4 | 177.3 | 176.4 | 176.9 |
| 186.4 | 186.5 | 186.5 | 186.8 |
| 197.1 | 197.6 | 198.7 | 200.1 |
| 200.7 | 200.7 | 203.2 | 202.6 |
| 222.1 | 222.5 | 222.2 | 222.1 |
| 224.1 | 224.1 | 226.2 | 227.0 |
| 229.5 | 229.5 | 233.3 | 230.6 |
| 236.9 | 240.0 | 237.8 | 238.7 |
| 251.0 | 252.2 | 251.6 | 251.9 |
| 256.6 | 256.7 | 256.7 | 257.0 |
| 263.8 | 264.0 | 264.6 | 269.6 |
| 270.8 | 273.5 | 270.8 | 271.7 |
| 276.1 | 276.4 | 276.1 | 276.4 |
| 279.2 | 279.6 | 280.6 | 283.5 |
| 283.9 | 283.9 | 287.4 | 289.8 |
| 290.5 | 290.7 | 292.4 | 290.6 |
| 300.2 | 300.9 | 300.3 | 301.9 |
| 306.7 | 308.5 | 308.7 | 308.2 |
| 309.7 | 310.1 | 309.9 | 311.3 |
| 316.0 | 318.6 | 317.2 | 316.1 |
| 318.6 | 320.9 | 320.1 | 326.8 |
| 327.4 | 329.2 | 328.3 | 328.4 |
| 330.9 | 332.0 | 332.4 | 334.2 |
| 335.6 | 339.2 | 337.4 | 341.4 |
| 342.8 | 344.0 | 343.3 | 344.9 |
| 344.9 | 345.0 | 345.0 | 352.2 |
| 353.8 | 353.8 | 355.5 | 354.1 |
| 359.6 | 366.2 | 360.0 | 374.0 |
| 377.7 | 378.7 | 379.8 | 378.4 |
| 383.0 | 384.4 | 383.2 | 384.1 |
| 391.2 | 391.2 | 391.4 | 395.1 |
| 425.1 | 427.8 | 425.4 | 425.3 |
| 452.5 | 453.6 | 452.7 | 452.5 |
| 456.0 | 459.1 | 456.7 | 456.0 |
| 463.5 | 464.7 | 463.7 | 463.7 |
| 475.4 | 476.9 | 475.6 | 475.5 |
| 485.5 | 485.5 | 485.5 | 485.7 |
| 487.3 | 490.6 | 487.9 | 492.2 |
| 510.1 | 510.2 | 510.1 | 520.9 |
| 521.9 | 526.0 | 522.3 | 522.1 |
| 533.7 | 534.4 | 534.7 | 546.7 |
| 552.4 | 561.5 | 552.4 | 552.5 |
| 565.6 | 566.8 | 570.3 | 573.2 |
| 573.7 | 573.9 | 577.3 | 589.3 |
| 593.6 | 594.4 | 600.9 | 604.4 |
| 682.1 | 687.5 | 684.9 | 685.1 |
| 693.4 | 695.1 | 693.4 | 697.6 |
| 708.4 | 713.5 | 709.5 | 719.2 |
| 735.6 | 739.8 | 737.1 | 737.2 |
| 742.9 | 745.3 | 745.8 | 744.6 |
| 746.4 | 754.7 | 763.5 | 747.3 |
| 768.4 | 769.9 | 770.2 | 770.3 |
| 797.3 | 797.3 | 802.3 | 797.3 |
| 811.3 | 811.6 | 813.8 | 813.4 |
| 829.1 | 831.0 | 833.7 | 832.6 |
| 841.5 | 842.4 | 849.2 | 842.4 |
| 863.1 | 863.2 | 885.1 | 866.0 |
| 901.8 | 903.7 | 904.3 | 903.1 |
| 927.0 | 930.9 | 927.1 | 929.0 |

The Lyddane–Sachs–Teller relation checks the bookkeeping: the product of the squared frequencies with the field, over that without it, has to equal ε(0)/ε∞ along q. Along x the product is 1.905, and 7.055/3.704 = 1.905. Along y the product is 1.868, and 7.503/4.016 = 1.868. Along z the product is 2.998, and 12.494/4.168 = 2.998.

Over all directions the highest polar vibration reaches 933 cm⁻¹, against 927 without the field.

## Error bars

The mean of ε∞ is 3.96 ± 0.01. Worked out again, it changes by 0.002 with ε∞ raised by the program's estimate of its error.

The mean static permittivity is 9.02 ± 0.05. Worked out again, it changes by 0.049 with every frequency raised by 0.35%, as the tests moved the first frozen mode, with its noise added in quadrature; by 0.009 with the Born charges raised by the program's estimate of their error; by 0.002 with ε∞ raised by the program's estimate of its error. In quadrature those give 0.049.

The error bars are numerical, and rounded up. They leave out the functional's own error, which is usually the larger, and all effects of temperature.

```
Our DFT code, r²SCAN, ε∞ and the Born charges: 56 atoms (P-1 at rest), 3×2×2 k-points, 500 eV, 6 s on one NVIDIA H100 GPU
```

## Limits

The static value is harmonic, at 0 K and fixed cell shape, and leaves out any conduction by ions or electrons.
